# The electronic properties of each polymorph of TlPd2Cl5

The nominal charges in TlPd2Cl5 are Tl +1, Pd +2 and Cl -1. A search with a learned interatomic potential found its low states, of which a few were chosen to stand for the rest. The states were relaxed in DFT (VASP 6.6.1, r²SCAN+rVV10, PAW, a cutoff of 600 eV, no spin-orbit coupling and no U), keeping their symmetry. They were picked by the potential's energies, as the lowest states of the close polymorphs and of some unlike ones, so some low states are left out. The relaxations used a coarser k-mesh than the final energies and bands. Spins started parallel, so other magnetic orders weren't tried here. A structure is given by its space group, its conventional cell in Å and degrees, and one atom of each site, with its Wyckoff position and fractional coordinates. Wave vectors and meshes refer to the primitive cell that was calculated, which isn't always the one printed. An atom's neighbours are those within 1.2 times the distance of its nearest, with each distance scaled by the two atoms' covalent radii, and any within the sum of those radii.

The states, with their space group (at a looser tolerance than in the listed structures), their energy in meV per atom above the lowest in DFT and in the learned potential, their volume in Å³/atom, and their r²SCAN+rVV10 gap in eV:
S3 (an ordered state of polymorph S1), P-1: 0.0, +0.8, 23.81, 1.08 (2.63 in the hybrid)
S1 (an ordered state), P-1: 0.0, 0.0, 23.75, 1.07 (2.60 in the hybrid)
S4 (an ordered state), P-1: +3.4, +1.0, 23.74, 0.93 (2.20 in the hybrid)
S10 (an ordered state), P-1: +6.0, +4.0, 24.44, 1.07 (2.48 in the hybrid)
S7 (an ordered state), P21: +8.4, +1.7, 24.95, 1.22 (2.64 in the hybrid)
S8 (an ordered state), Pc: +9.0, +2.6, 24.91, 1.25 (2.65 in the hybrid)
S9 (an ordered state), P1: +10.2, +4.0, 24.89, 1.22 (2.62 in the hybrid)
S17 (an ordered state), P21: +11.5, +5.2, 24.60, 1.39 (2.94 in the hybrid)
S16 (an ordered state), P-1: +12.3, +5.1, 24.54, 1.10 (2.60 in the hybrid)
S11 (an ordered state), P-1: +13.9, +4.2, 24.72, 1.03 (2.51 in the hybrid)
S12 (an ordered state), P21/m: +13.9, +4.5, 24.52, 1.40 (3.01 in the hybrid)
S6 (an ordered state), P2/c: +14.8, +1.4, 25.12, 1.42 (2.90 in the hybrid)
S5 (an ordered state), C2/c: +14.9, +1.3, 25.01, 1.41 (2.89 in the hybrid)
The hybrid's share of exact exchange is 1/ε∞. For S1, S5, S11, S16, S6, S4, S7, S8, S17, S9, S12 and S10 it was taken from another low structure's ε∞. Any other ordering takes its framework's.

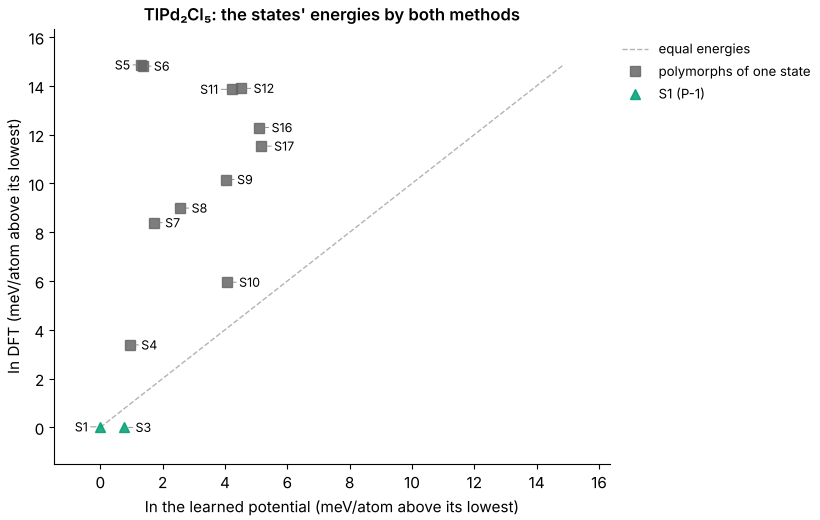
The static energies of the 13 states relaxed in r²SCAN+rVV10 against the learned potential's, by polymorph. DFT puts S3 lowest, and the potential's lowest of these, S1, 0.0 meV/atom above it. After a common shift the two differ by 4.4 meV/atom, as a root mean square.

## Each polymorph's properties

The polymorphs' properties are for static structures, with no thermal expansion and no shift of the gap by vibrations.

Polymorph S1, which is taken as one ordered structure:
volume: 23.75 Å³/atom
r²SCAN+rVV10 gap: 1.073 eV
r²SCAN+rVV10 direct gap: 1.083 eV
gap in the hybrid: 2.602 eV
mean inverse hole mass: 0.40 per electron mass
mean inverse electron mass: 0.68 per electron mass

Polymorph S4, which is taken as one ordered structure:
volume: 23.74 Å³/atom
r²SCAN+rVV10 gap: 0.930 eV
r²SCAN+rVV10 direct gap: 0.937 eV
gap in the hybrid: 2.199 eV
mean inverse hole mass: 0.80 per electron mass
mean inverse electron mass: 0.91 per electron mass

Polymorph S10, which is taken as one ordered structure:
volume: 24.44 Å³/atom
r²SCAN+rVV10 gap: 1.068 eV
r²SCAN+rVV10 direct gap: 1.100 eV
gap in the hybrid: 2.476 eV
mean inverse hole mass: 0.45 per electron mass
mean inverse electron mass: 0.53 per electron mass

Polymorph S7, which is taken as one ordered structure:
volume: 24.95 Å³/atom
r²SCAN+rVV10 gap: 1.216 eV
r²SCAN+rVV10 direct gap: 1.254 eV
gap in the hybrid: 2.638 eV
mean inverse hole mass: 0.49 per electron mass
mean inverse electron mass: 0.24 per electron mass

Polymorph S8, which is taken as one ordered structure:
volume: 24.91 Å³/atom
r²SCAN+rVV10 gap: 1.251 eV
r²SCAN+rVV10 direct gap: 1.305 eV
gap in the hybrid: 2.646 eV
mean inverse hole mass: 0.29 per electron mass
mean inverse electron mass: 0.39 per electron mass

Polymorph S9, which is taken as one ordered structure:
volume: 24.89 Å³/atom
r²SCAN+rVV10 gap: 1.222 eV
r²SCAN+rVV10 direct gap: 1.279 eV
gap in the hybrid: 2.622 eV
mean inverse hole mass: 0.31 per electron mass
mean inverse electron mass: 0.21 per electron mass

Polymorph S17, which is taken as one ordered structure:
volume: 24.60 Å³/atom
r²SCAN+rVV10 gap: 1.391 eV
r²SCAN+rVV10 direct gap: 1.434 eV
gap in the hybrid: 2.938 eV
mean inverse hole mass: 0.36 per electron mass
mean inverse electron mass: 0.14 per electron mass

Polymorph S16, which is taken as one ordered structure:
volume: 24.54 Å³/atom
r²SCAN+rVV10 gap: 1.104 eV
r²SCAN+rVV10 direct gap: 1.362 eV
gap in the hybrid: 2.599 eV
mean inverse hole mass: 0.64 per electron mass
mean inverse electron mass: 0.93 per electron mass

Polymorph S11, which is taken as one ordered structure:
volume: 24.72 Å³/atom
r²SCAN+rVV10 gap: 1.034 eV
r²SCAN+rVV10 direct gap: 1.060 eV
gap in the hybrid: 2.510 eV
mean inverse hole mass: 0.74 per electron mass
mean inverse electron mass: 0.90 per electron mass

Polymorph S12, which is taken as one ordered structure:
volume: 24.52 Å³/atom
r²SCAN+rVV10 gap: 1.402 eV
r²SCAN+rVV10 direct gap: 1.405 eV
gap in the hybrid: 3.010 eV
mean inverse hole mass: 0.38 per electron mass
mean inverse electron mass: 0.54 per electron mass

Polymorph S6, which is taken as one ordered structure:
volume: 25.12 Å³/atom
r²SCAN+rVV10 gap: 1.425 eV
r²SCAN+rVV10 direct gap: 1.558 eV
gap in the hybrid: 2.903 eV
mean inverse hole mass: 0.19 per electron mass
mean inverse electron mass: 0.56 per electron mass

Polymorph S5, which is taken as one ordered structure:
volume: 25.01 Å³/atom
r²SCAN+rVV10 gap: 1.407 eV
r²SCAN+rVV10 direct gap: 1.462 eV
gap in the hybrid: 2.885 eV
mean inverse hole mass: 0.32 per electron mass
mean inverse electron mass: 0.71 per electron mass

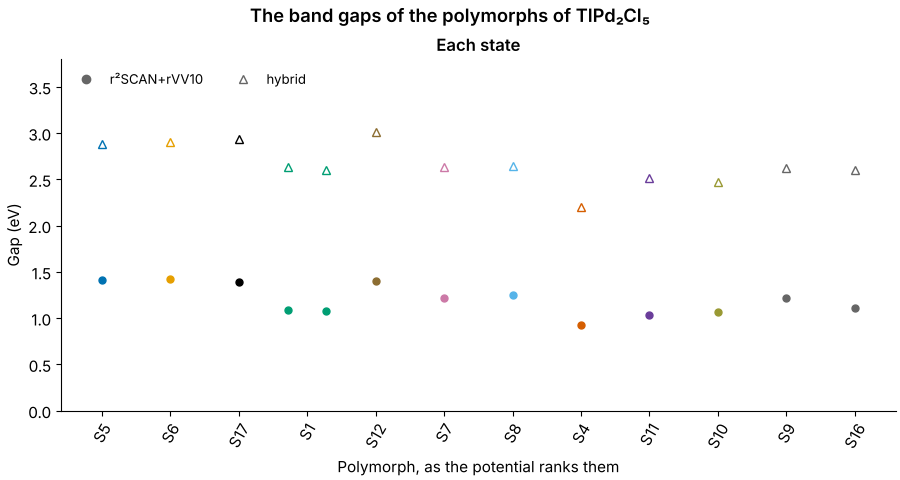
The gaps of each polymorph's states that have DFT, with the hybrid's as triangles; in r²SCAN+rVV10 S5 has 1.41 eV.

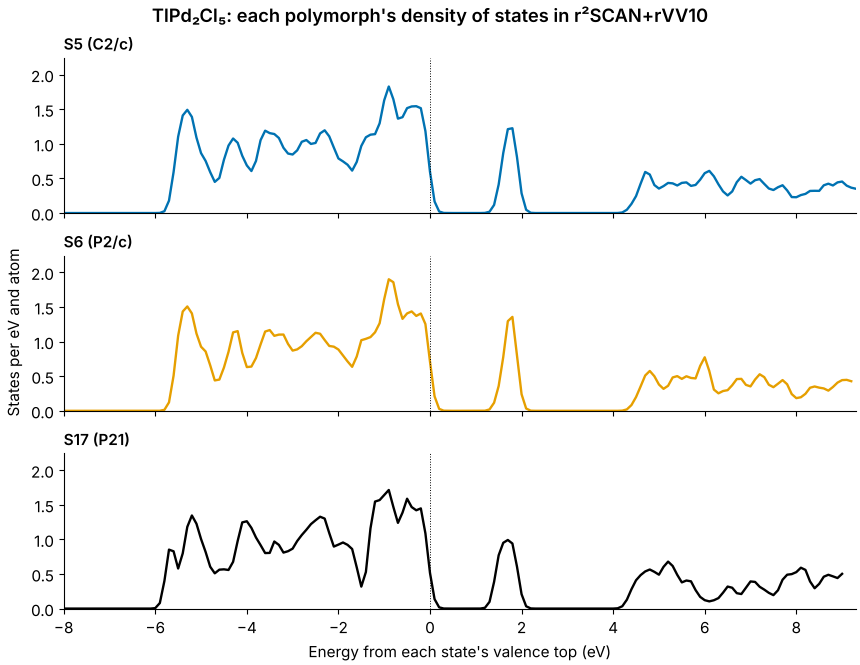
The density of states of S5, S6 and S17, the lowest 3 polymorphs in the potential at 300 K that have DFT. Each state's valence top is put at 0, and each is smeared by 0.1 eV.
